# Carrier masses: Na2Li2TiSiF12, polymorph S40

The bands are VASP's, in r²SCAN, with a Hubbard U where the polymorph has one.

The nominal charges in Na2Li2TiSiF12 are Na +1, Li +1, Ti +4, Si +4 and F -1.

## Carrier masses of Na2Li2TiSiF12 (S40)

The values are those of state S40, which stands for the polymorph.

### The bands

The cell, in Å, is the one relaxed in r²SCAN+rVV10, with 36 atoms. Tensors below are in its Cartesian frame, directions in square brackets are the nearest short multiples of its vectors, within 8°, and k-points are fractions of its reciprocal vectors.

```
   -5.1026     0.0000    -0.0026
   -0.0267     0.0000    -7.2029
    0.0000   -10.5647     0.0000
```

The density was found in r²SCAN without spin–orbit coupling, in VASP, with plane waves to 500 eV on a 5×4×3 mesh. rVV10, which serves the forces, is left out.

VASP printed these iterations, with the energy, its change and the residuals:

```
       N       E                     dE             d eps       ncg     rms          rms(c)
DAV:   1    -0.277092747294E+03   -0.27709E+03   -0.47787E+00 10110   0.156E+01    0.433E+00
DAV:   2    -0.276793706463E+03    0.29904E+00   -0.71885E-01 12195   0.919E+00    0.281E+00
DAV:   3    -0.276778339862E+03    0.15367E-01   -0.79159E-02 12990   0.281E+00    0.179E+00
DAV:   4    -0.276779187699E+03   -0.84784E-03   -0.30263E-02 12435   0.102E+00    0.313E-01
DAV:   5    -0.276777780520E+03    0.14072E-02   -0.56024E-03 12585   0.679E-01    0.904E-02
DAV:   6    -0.276777935965E+03   -0.15545E-03   -0.66432E-04 10485   0.119E-01    0.484E-02
DAV:   7    -0.276777942886E+03   -0.69211E-05   -0.23522E-05  5625   0.656E-02
   1 F= -.27677794E+03 E0= -.27677794E+03  d E =-.168481E-53
```

Transport needs the bands' slopes within a few kT of each edge, which a uniform mesh smooths over where a valley is narrow. So the levels were found on an 8×6×4 mesh. No band bends sharply enough near an edge to need a finer spacing there. The mesh has 78 distinct k-points. 31 valence and 6 conduction bands come within 1.2 eV of the edges, and BoltzTraP2 fitted each by a Fourier series that reaches 80 Å in real space. The density, the levels and the fit took 432 s on 60 CPUs (Intel Xeon).

These are the levels in eV that VASP returned at those k-points, beginning with the nearest to either edge. V1 is the highest valence level and C1 the lowest conduction level.

| k | V3 | V2 | V1 | C1 | C2 | C3 |
| --- | --- | --- | --- | --- | --- | --- |
| (0.5, 0.5, 0.5) | −1.5432 | −1.4976 | −1.4181 | 3.8551 | 3.8876 | 3.8929 |
| (0.5, 0.5, 0.25) | −1.5400 | −1.4964 | −1.4197 | 3.8550 | 3.8873 | 3.8925 |
| (0.5, 0.5, 0) | −1.5362 | −1.4951 | −1.4215 | 3.8551 | 3.8871 | 3.8924 |
| (0.5, 0.333, 0) | −1.5390 | −1.4956 | −1.4323 | 3.8578 | 3.8839 | 3.8934 |
| (0.5, 0.333, 0.25) | −1.5414 | −1.4965 | −1.4309 | 3.8579 | 3.8842 | 3.8937 |
| (0.5, 0.333, 0.5) | −1.5449 | −1.4979 | −1.4297 | 3.8579 | 3.8843 | 3.8939 |
| (0.375, 0.5, 0.5) | −1.5459 | −1.4904 | −1.4226 | 3.8611 | 3.8891 | 3.8932 |
| (0.375, 0.5, 0.25) | −1.5425 | −1.4890 | −1.4240 | 3.8612 | 3.8888 | 3.8928 |
| (0.375, 0.5, 0) | −1.5389 | −1.4880 | −1.4257 | 3.8611 | 3.8886 | 3.8926 |
| (0.375, −0.333, 0) | −1.5445 | −1.4905 | −1.4365 | 3.8633 | 3.8882 | 3.8927 |
| (0.375, −0.333, 0.25) | −1.5436 | −1.4904 | −1.4356 | 3.8633 | 3.8884 | 3.8930 |
| (0.375, −0.333, 0.5) | −1.5436 | −1.4904 | −1.4348 | 3.8633 | 3.8885 | 3.8933 |
| (0.375, 0.333, 0) | −1.5372 | −1.4880 | −1.4352 | 3.8636 | 3.8835 | 3.8946 |
| (0.375, 0.333, 0.25) | −1.5409 | −1.4899 | −1.4340 | 3.8636 | 3.8837 | 3.8946 |
| (0.375, 0.333, 0.5) | −1.5449 | −1.4919 | −1.4324 | 3.8636 | 3.8840 | 3.8948 |
| (0.5, 0.167, 0) | −1.5403 | −1.4904 | −1.4563 | 3.8640 | 3.8776 | 3.8969 |
| (0.5, 0.167, 0.25) | −1.5403 | −1.4910 | −1.4551 | 3.8640 | 3.8778 | 3.8970 |
| (0.5, 0.167, 0.5) | −1.5412 | −1.4915 | −1.4544 | 3.8641 | 3.8780 | 3.8971 |
| (0.375, −0.167, 0) | −1.5370 | −1.4882 | −1.4612 | 3.8684 | 3.8823 | 3.8957 |
| (0.375, −0.167, 0.25) | −1.5365 | −1.4868 | −1.4600 | 3.8686 | 3.8826 | 3.8959 |
| (0.375, −0.167, 0.5) | −1.5366 | −1.4856 | −1.4592 | 3.8686 | 3.8828 | 3.8961 |
| (0.375, 0.167, 0) | −1.5393 | −1.4890 | −1.4579 | 3.8689 | 3.8779 | 3.8979 |
| (0.375, 0.167, 0.25) | −1.5416 | −1.4900 | −1.4565 | 3.8691 | 3.8784 | 3.8980 |
| (0.375, 0.167, 0.5) | −1.5442 | −1.4913 | −1.4551 | 3.8693 | 3.8788 | 3.8980 |
| (0.25, 0.5, 0.5) | −1.5544 | −1.4751 | −1.4331 | 3.8731 | 3.8878 | 3.8943 |
| (0.25, 0.5, 0.25) | −1.5506 | −1.4740 | −1.4337 | 3.8730 | 3.8875 | 3.8939 |
| (0.5, 0, 0) | −1.5458 | −1.4770 | −1.4770 | 3.8707 | 3.8707 | 3.9012 |
| (0.5, 0, 0.25) | −1.5459 | −1.4762 | −1.4762 | 3.8710 | 3.8710 | 3.9013 |
| (0.5, 0, 0.5) | −1.5458 | −1.4754 | −1.4754 | 3.8713 | 3.8713 | 3.9014 |
| (0.25, 0.5, 0) | −1.5478 | −1.4732 | −1.4345 | 3.8729 | 3.8871 | 3.8936 |
| (0.25, 0.333, 0) | −1.5433 | −1.4754 | −1.4437 | 3.8732 | 3.8847 | 3.8980 |
| (0.25, 0.333, 0.25) | −1.5462 | −1.4773 | −1.4422 | 3.8734 | 3.8851 | 3.8983 |
| (0.25, 0.333, 0.5) | −1.5499 | −1.4794 | −1.4413 | 3.8735 | 3.8855 | 3.8984 |
| (0.375, 0, 0) | −1.5397 | −1.4797 | −1.4768 | 3.8735 | 3.8756 | 3.9005 |
| (0.375, 0, 0.25) | −1.5398 | −1.4799 | −1.4754 | 3.8737 | 3.8758 | 3.9006 |
| (0.375, 0, 0.5) | −1.5401 | −1.4798 | −1.4738 | 3.8740 | 3.8761 | 3.9006 |
| (0.25, 0.167, 0) | −1.5416 | −1.4848 | −1.4628 | 3.8756 | 3.8825 | 3.9005 |
| (0.25, 0.167, 0.25) | −1.5434 | −1.4861 | −1.4619 | 3.8758 | 3.8830 | 3.9004 |
| (0.25, 0.167, 0.5) | −1.5451 | −1.4879 | −1.4613 | 3.8759 | 3.8834 | 3.9003 |
| (0.25, −0.333, 0.5) | −1.5463 | −1.4768 | −1.4454 | 3.8759 | 3.8864 | 3.8918 |
| (0.25, −0.333, 0.25) | −1.5459 | −1.4777 | −1.4452 | 3.8760 | 3.8863 | 3.8914 |
| (0, 0.333, 0) | −1.5612 | −1.4613 | −1.4610 | 3.8761 | 3.8799 | 3.8974 |
| (0.25, −0.333, 0) | −1.5459 | −1.4789 | −1.4456 | 3.8761 | 3.8861 | 3.8910 |
| (0, 0.167, 0) | −1.5609 | −1.4830 | −1.4723 | 3.8764 | 3.8832 | 3.8999 |
| (0, 0.333, 0.25) | −1.5617 | −1.4638 | −1.4599 | 3.8764 | 3.8802 | 3.8975 |
| (0, 0.167, 0.25) | −1.5596 | −1.4846 | −1.4713 | 3.8766 | 3.8836 | 3.9000 |
| (0, 0.333, 0.5) | −1.5626 | −1.4657 | −1.4607 | 3.8766 | 3.8805 | 3.8975 |
| (0, 0, 0) | −1.5610 | −1.4962 | −1.4768 | 3.8767 | 3.8845 | 3.9012 |
| (0, 0, 0.25) | −1.5593 | −1.4971 | −1.4766 | 3.8767 | 3.8848 | 3.9011 |
| (0, 0.167, 0.5) | −1.5586 | −1.4859 | −1.4710 | 3.8767 | 3.8837 | 3.8999 |
| (0, 0, 0.5) | −1.5577 | −1.4974 | −1.4768 | 3.8768 | 3.8850 | 3.9009 |
| (0.125, 0.333, 0) | −1.5554 | −1.4666 | −1.4527 | 3.8769 | 3.8816 | 3.8981 |
| (0, 0.5, 0) | −1.5672 | −1.4529 | −1.4529 | 3.8770 | 3.8770 | 3.8962 |
| (0.125, 0.167, 0) | −1.5535 | −1.4832 | −1.4676 | 3.8770 | 3.8836 | 3.9003 |
| (0.125, 0.333, 0.25) | −1.5571 | −1.4689 | −1.4522 | 3.8770 | 3.8819 | 3.8982 |
| (0.125, 0.167, 0.25) | −1.5531 | −1.4852 | −1.4674 | 3.8771 | 3.8841 | 3.9002 |
| (0.125, 0.333, 0.5) | −1.5593 | −1.4707 | −1.4518 | 3.8771 | 3.8824 | 3.8985 |
| (0.125, 0.167, 0.5) | −1.5533 | −1.4865 | −1.4674 | 3.8772 | 3.8846 | 3.9001 |
| (0, 0.5, 0.25) | −1.5677 | −1.4542 | −1.4542 | 3.8773 | 3.8773 | 3.8964 |
| (0, 0.5, 0.5) | −1.5684 | −1.4560 | −1.4560 | 3.8776 | 3.8776 | 3.8965 |
| (0.125, 0, 0) | −1.5507 | −1.4926 | −1.4781 | 3.8777 | 3.8856 | 3.8985 |
| (0.125, 0, 0.25) | −1.5497 | −1.4932 | −1.4770 | 3.8778 | 3.8860 | 3.8984 |
| (0.125, 0, 0.5) | −1.5485 | −1.4931 | −1.4760 | 3.8780 | 3.8865 | 3.8983 |
| (0.125, 0.5, 0) | −1.5597 | −1.4611 | −1.4441 | 3.8781 | 3.8799 | 3.8943 |
| (0.125, 0.5, 0.25) | −1.5607 | −1.4624 | −1.4447 | 3.8783 | 3.8802 | 3.8945 |
| (0.125, −0.167, 0) | −1.5490 | −1.4783 | −1.4779 | 3.8783 | 3.8863 | 3.8935 |
| (0.125, 0.5, 0.5) | −1.5627 | −1.4636 | −1.4457 | 3.8785 | 3.8804 | 3.8948 |
| (0.125, −0.167, 0.25) | −1.5484 | −1.4795 | −1.4749 | 3.8785 | 3.8866 | 3.8934 |
| (0.125, −0.167, 0.5) | −1.5479 | −1.4795 | −1.4738 | 3.8787 | 3.8869 | 3.8935 |
| (0.125, −0.333, 0) | −1.5539 | −1.4688 | −1.4541 | 3.8788 | 3.8822 | 3.8922 |
| (0.125, −0.333, 0.25) | −1.5537 | −1.4681 | −1.4555 | 3.8791 | 3.8824 | 3.8925 |
| (0.125, −0.333, 0.5) | −1.5537 | −1.4668 | −1.4574 | 3.8793 | 3.8826 | 3.8928 |
| (0.25, 0, 0) | −1.5397 | −1.4854 | −1.4784 | 3.8793 | 3.8816 | 3.8976 |
| (0.25, 0, 0.25) | −1.5397 | −1.4858 | −1.4764 | 3.8795 | 3.8820 | 3.8977 |
| (0.25, 0, 0.5) | −1.5397 | −1.4861 | −1.4750 | 3.8796 | 3.8823 | 3.8976 |
| (0.25, −0.167, 0) | −1.5384 | −1.4830 | −1.4696 | 3.8802 | 3.8829 | 3.8925 |
| (0.25, −0.167, 0.25) | −1.5384 | −1.4807 | −1.4691 | 3.8802 | 3.8830 | 3.8927 |
| (0.25, −0.167, 0.5) | −1.5383 | −1.4783 | −1.4688 | 3.8803 | 3.8833 | 3.8931 |

BoltzTraP2 returned −1.4181 eV for the valence band's top and 3.8550 eV for the conduction band's bottom. Their difference is a gap of 5.273 eV, against 5.297 eV in the run that relaxed the cell, which had rVV10 and other settings. A semilocal gap is too narrow, and a hybrid functional widens it by mixing in exact exchange. In separate runs in our DFT code, the dielectric-dependent hybrid of r²SCAN made this state's gap 5.709 eV wider than r²SCAN did, so for transport the two sides were moved that much further apart. That matters only for carriers that heat excites across it, and leaves the masses as they are.

A series can swing between its points, so 28 further k-points beside the edges were calculated and kept out of the fit:

| k | V1 calculated | V1 fitted | C1 calculated | C1 fitted |
| --- | --- | --- | --- | --- |
| (0.371, −0.493, 0.268) | −1.4240 | −1.4241 | 3.8615 | 3.8615 |
| (0.395, 0.481, 0.263) | −1.4229 | −1.4228 | 3.8596 | 3.8596 |
| (0.387, −0.453, 0.202) | −1.4249 | −1.4248 | 3.8603 | 3.8603 |
| (0.426, 0.462, 0.162) | −1.4226 | −1.4228 | 3.8575 | 3.8576 |
| (0.371, −0.493, −0.482) | −1.4230 | −1.4229 | 3.8614 | 3.8614 |
| (0.395, 0.481, −0.487) | −1.4213 | −1.4214 | 3.8595 | 3.8595 |
| (0.387, −0.453, 0.452) | −1.4229 | −1.4232 | 3.8602 | 3.8602 |
| (0.426, 0.462, 0.412) | −1.4203 | −1.4206 | 3.8575 | 3.8576 |
| (0.496, 0.341, 0.018) | −1.4315 | −1.4315 | 3.8576 | 3.8576 |
| (−0.48, 0.315, 0.013) | −1.4348 | −1.4347 | 3.8585 | 3.8583 |
| (−0.488, 0.381, −0.048) | −1.4274 | −1.4275 | 3.8565 | 3.8566 |
| (−0.449, 0.295, −0.088) | −1.4381 | −1.4376 | 3.8599 | 3.8594 |
| (0.496, 0.341, 0.268) | −1.4299 | −1.4299 | 3.8577 | 3.8577 |
| (−0.48, 0.315, 0.263) | −1.4335 | −1.4332 | 3.8585 | 3.8584 |
| (−0.488, 0.381, 0.202) | −1.4263 | −1.4265 | 3.8566 | 3.8567 |
| (−0.449, 0.295, 0.162) | −1.4376 | −1.4372 | 3.8599 | 3.8594 |
| (0.496, −0.493, 0.018) | −1.4215 | −1.4215 | 3.8551 | 3.8551 |
| (−0.48, 0.481, 0.013) | −1.4218 | −1.4218 | 3.8553 | 3.8553 |
| (−0.488, −0.453, −0.048) | −1.4224 | −1.4225 | 3.8554 | 3.8555 |
| (−0.449, 0.462, −0.088) | −1.4227 | −1.4227 | 3.8563 | 3.8563 |
| (0.496, −0.493, 0.268) | −1.4196 | −1.4195 | 3.8550 | 3.8550 |
| (−0.48, 0.481, 0.263) | −1.4199 | −1.4199 | 3.8552 | 3.8552 |
| (−0.488, −0.453, 0.202) | −1.4213 | −1.4213 | 3.8554 | 3.8554 |
| (−0.449, 0.462, 0.162) | −1.4221 | −1.4221 | 3.8562 | 3.8563 |
| (0.496, −0.493, −0.482) | −1.4181 | −1.4181 | 3.8551 | 3.8551 |
| (−0.48, 0.481, −0.487) | −1.4182 | −1.4184 | 3.8553 | 3.8553 |
| (−0.488, −0.453, 0.452) | −1.4191 | −1.4193 | 3.8554 | 3.8555 |
| (−0.449, 0.462, 0.412) | −1.4198 | −1.4200 | 3.8563 | 3.8563 |

Over all the bands, weighted by how near each level is to its edge, the root mean square miss is 0.3 meV. The series doesn't overshoot the calculated edges.

### Valleys and band edges

A valley is a minimum of a band's distance from the gap. Minima with a barrier of under 15 meV between them count as one valley, which is placed at a point of symmetry if it holds one, and its depth is that of its lowest point. These lie within 0.3 eV of their edge. Copies are those that symmetry makes, less any that are joined in that way, and more copies or bands hold more carriers at the same energy.

| Carriers | k | Depth (eV) | Copies | Bands |
| --- | --- | --- | --- | --- |
| holes | (0.5, 0.5, 0.5) | 0.000 | 1 | 1 |
| holes | (0, 0.5, 0) | 0.035 | 1 | 1 |
| holes | (0.5, 0.5, 0) | 0.118 | 1 | 1 |
| holes | (0.5, 0, 0) | 0.126 | 1 | 1 |
| holes | (0.5, 0.5, 0) | 0.226 | 1 | 2 |
| holes | (0.5, 0.5, 0) | 0.275 | 1 | 1 |
| electrons | (0.5, 0.5, 0) | 0.000 | 1 | 1 |
| electrons | (0.5, 0, 0) | 0.016 | 1 | 1 |
| electrons | (0.5, 0.5, 0) | 0.036 | 1 | 1 |
| electrons | (0, 0.5, 0) | 0.041 | 1 | 1 |
| electrons | (0.5, 0.5, 0) | 0.068 | 1 | 1 |
| electrons | (0, 0.5, 0.5) | 0.087 | 1 | 1 |

The highest valence band is 0.06 eV wide among the calculated points, and the lowest conduction band 0.03 eV.

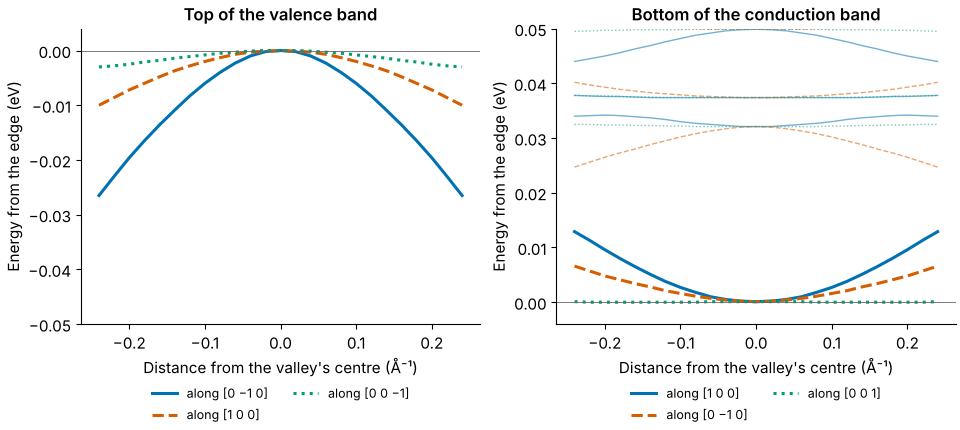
The interpolated bands of Na2Li2TiSiF12 (S40) near each edge, in r²SCAN, along the three principal axes of that side's conductivity. Thick lines are the band at the edge, and thin ones any of the next three that come into view. The two panels have their own scales.

The band at the holes' edge, in eV from that edge, through k = (0.5, 0.5, 0.5):

| Distance (Å⁻¹) | Along [0 −1 0] | Along [1 0 0] | Along [0 0 −1] |
| --- | --- | --- | --- |
| −0.24 | −0.0265 | −0.0100 | −0.0030 |
| −0.22 | −0.0230 | −0.0086 | −0.0028 |
| −0.20 | −0.0196 | −0.0072 | −0.0025 |
| −0.18 | −0.0165 | −0.0060 | −0.0021 |
| −0.16 | −0.0136 | −0.0048 | −0.0018 |
| −0.14 | −0.0109 | −0.0037 | −0.0014 |
| −0.12 | −0.0083 | −0.0028 | −0.0011 |
| −0.10 | −0.0060 | −0.0020 | −0.0008 |
| −0.08 | −0.0040 | −0.0013 | −0.0005 |
| −0.06 | −0.0023 | −0.0007 | −0.0003 |
| −0.04 | −0.0010 | −0.0003 | −0.0001 |
| −0.02 | −0.0002 | −0.0001 | 0.0000 |
| 0.00 | 0.0000 | 0.0000 | 0.0000 |
| 0.02 | −0.0002 | −0.0001 | 0.0000 |
| 0.04 | −0.0010 | −0.0003 | −0.0001 |
| 0.06 | −0.0023 | −0.0007 | −0.0003 |
| 0.08 | −0.0040 | −0.0013 | −0.0005 |
| 0.10 | −0.0060 | −0.0020 | −0.0008 |
| 0.12 | −0.0083 | −0.0028 | −0.0011 |
| 0.14 | −0.0109 | −0.0037 | −0.0014 |
| 0.16 | −0.0136 | −0.0048 | −0.0018 |
| 0.18 | −0.0165 | −0.0060 | −0.0021 |
| 0.20 | −0.0196 | −0.0072 | −0.0025 |
| 0.22 | −0.0230 | −0.0086 | −0.0028 |
| 0.24 | −0.0265 | −0.0100 | −0.0030 |

Its rise is its mean move away from the gap at ±0.04 Å⁻¹, and a parabola has m/mₑ = 3.81 eV Å² × k² over that rise. These masses are the fitted series' at this one point, and the next section's average over all the warm carriers.

| Along | Rise (meV) | Mass (mₑ) |
| --- | --- | --- |
| [0 −1 0] | 1.00 | 6.1 |
| [1 0 0] | 0.30 | 20 |
| [0 0 −1] | 0.10 | flat |

The band at the electrons' edge, in eV from that edge, through k = (0.5, 0.5, 0):

| Distance (Å⁻¹) | Along [1 0 0] | Along [0 −1 0] | Along [0 0 1] |
| --- | --- | --- | --- |
| −0.24 | 0.0129 | 0.0066 | 0.0001 |
| −0.22 | 0.0113 | 0.0057 | 0.0000 |
| −0.20 | 0.0096 | 0.0048 | 0.0000 |
| −0.18 | 0.0080 | 0.0041 | 0.0000 |
| −0.16 | 0.0065 | 0.0034 | 0.0000 |
| −0.14 | 0.0051 | 0.0028 | 0.0000 |
| −0.12 | 0.0038 | 0.0021 | 0.0000 |
| −0.10 | 0.0027 | 0.0016 | 0.0000 |
| −0.08 | 0.0018 | 0.0011 | 0.0000 |
| −0.06 | 0.0010 | 0.0007 | 0.0001 |
| −0.04 | 0.0005 | 0.0004 | 0.0001 |
| −0.02 | 0.0002 | 0.0002 | 0.0001 |
| 0.00 | 0.0001 | 0.0001 | 0.0001 |
| 0.02 | 0.0002 | 0.0002 | 0.0001 |
| 0.04 | 0.0005 | 0.0004 | 0.0001 |
| 0.06 | 0.0010 | 0.0007 | 0.0001 |
| 0.08 | 0.0018 | 0.0011 | 0.0000 |
| 0.10 | 0.0027 | 0.0016 | 0.0000 |
| 0.12 | 0.0038 | 0.0021 | 0.0000 |
| 0.14 | 0.0051 | 0.0028 | 0.0000 |
| 0.16 | 0.0065 | 0.0034 | 0.0000 |
| 0.18 | 0.0080 | 0.0041 | 0.0000 |
| 0.20 | 0.0096 | 0.0048 | 0.0000 |
| 0.22 | 0.0113 | 0.0057 | 0.0000 |
| 0.24 | 0.0129 | 0.0066 | 0.0001 |

Its rises and masses are found in the same way.

| Along | Rise (meV) | Mass (mₑ) |
| --- | --- | --- |
| [1 0 0] | 0.40 | 15 |
| [0 −1 0] | 0.30 | 20 |
| [0 0 1] | 0.00 | flat |

### Effective masses

The mass that counts for conduction averages over every valley and band that the carriers occupy. With one time τ between collisions, σ = ne²τ/m, so the calculated σ/τ and n give the tensor 1/m without any knowledge of τ.

For holes at 300 K, BoltzTraP2 returned these densities and conductivities, with σ/τ in 10¹⁶ S/(m s):

| Fermi level into the band (eV) | Holes per cm³ | xx | xy | xz | yy | yz | zz |
| --- | --- | --- | --- | --- | --- | --- | --- |
| −0.310 | 1.29×10¹⁶ | 0.0004 | 0.0000 | −0.0001 | 0.0000 | 0.0000 | 0.0018 |
| −0.290 | 2.79×10¹⁶ | 0.0010 | 0.0000 | −0.0002 | 0.0000 | 0.0000 | 0.0038 |
| −0.270 | 6.05×10¹⁶ | 0.0021 | 0.0000 | −0.0004 | 0.0001 | 0.0000 | 0.0083 |
| −0.250 | 1.31×10¹⁷ | 0.0045 | 0.0000 | −0.0009 | 0.0002 | 0.0000 | 0.0180 |
| −0.230 | 2.84×10¹⁷ | 0.0097 | 0.0000 | −0.0019 | 0.0004 | 0.0000 | 0.0390 |
| −0.210 | 6.16×10¹⁷ | 0.0211 | 0.0000 | −0.0041 | 0.0008 | 0.0000 | 0.0846 |
| −0.190 | 1.34×10¹⁸ | 0.0457 | 0.0000 | −0.0088 | 0.0017 | 0.0000 | 0.1833 |
| −0.170 | 2.89×10¹⁸ | 0.0989 | 0.0000 | −0.0192 | 0.0037 | 0.0000 | 0.3972 |
| −0.150 | 6.27×10¹⁸ | 0.2142 | 0.0000 | −0.0415 | 0.0079 | 0.0000 | 0.8599 |
| −0.130 | 1.36×10¹⁹ | 0.4631 | 0.0000 | −0.0898 | 0.0172 | 0.0000 | 1.8597 |
| −0.110 | 2.94×10¹⁹ | 0.9988 | 0.0000 | −0.1939 | 0.0370 | 0.0000 | 4.0105 |
| −0.090 | 6.33×10¹⁹ | 2.1411 | 0.0000 | −0.4165 | 0.0793 | 0.0000 | 8.5984 |

Between those rows, the 1.0×10¹⁷ holes per cm³ of a net doping of 10¹⁷ have this σ/τ, in the same unit:

```
    0.003418     0.000000    -0.000662
    0.000000     0.000125     0.000000
   -0.000662     0.000000     0.013727
```

Dividing by ne²/mₑ = 0.2818, also in that unit, gives 1/m in 1/mₑ:

```
    0.01213     0.00000    -0.00235
    0.00000     0.00044     0.00000
   -0.00235     0.00000     0.04871
```

Its principal masses are 20 along [0 −1 0], over 30 along [−1 0 0] and over 30 along [0 0 −1]. The conductivity mass of grains side by side is their harmonic mean, 48.9 mₑ, which says only that the band is flat and its carriers are localised. The Fermi level lies 0.257 eV from the edge, inside the gap, where one parabolic band of free electrons would hold 1.21×10¹⁵ per cm³. The density-of-states mass is therefore (1.00×10¹⁷/1.21×10¹⁵)^(2/3) = 19.0 mₑ.

With four different tenths of the k-points left out of the fit, though never the two at the edges, the conductivity mass is 49.31, 49.06, 48.92 and 48.83. Its largest change, 0.36 mₑ, is taken as the error from the sampling.

For electrons at 300 K, BoltzTraP2 returned these densities and conductivities, with σ/τ in 10¹⁶ S/(m s):

| Fermi level into the band (eV) | Electrons per cm³ | xx | xy | xz | yy | yz | zz |
| --- | --- | --- | --- | --- | --- | --- | --- |
| −0.340 | 1.30×10¹⁶ | 0.0002 | 0.0000 | 0.0000 | 0.0000 | 0.0000 | 0.0001 |
| −0.320 | 2.82×10¹⁶ | 0.0004 | 0.0000 | 0.0000 | 0.0000 | 0.0000 | 0.0003 |
| −0.300 | 6.12×10¹⁶ | 0.0009 | 0.0000 | 0.0000 | 0.0000 | 0.0000 | 0.0006 |
| −0.280 | 1.33×10¹⁷ | 0.0020 | 0.0000 | −0.0001 | 0.0000 | 0.0000 | 0.0014 |
| −0.260 | 2.87×10¹⁷ | 0.0043 | 0.0000 | −0.0002 | 0.0000 | 0.0000 | 0.0030 |
| −0.240 | 6.23×10¹⁷ | 0.0094 | 0.0000 | −0.0003 | 0.0000 | 0.0000 | 0.0065 |
| −0.220 | 1.35×10¹⁸ | 0.0204 | 0.0000 | −0.0007 | 0.0000 | 0.0000 | 0.0140 |
| −0.200 | 2.93×10¹⁸ | 0.0442 | 0.0000 | −0.0016 | 0.0001 | 0.0000 | 0.0304 |
| −0.180 | 6.34×10¹⁸ | 0.0957 | 0.0000 | −0.0034 | 0.0002 | 0.0000 | 0.0658 |
| −0.160 | 1.37×10¹⁹ | 0.2073 | 0.0000 | −0.0073 | 0.0005 | 0.0000 | 0.1425 |
| −0.140 | 2.98×10¹⁹ | 0.4482 | 0.0000 | −0.0158 | 0.0010 | 0.0000 | 0.3084 |
| −0.120 | 6.44×10¹⁹ | 0.9665 | 0.0000 | −0.0342 | 0.0023 | 0.0000 | 0.6658 |

Between those rows, the 1.0×10¹⁷ electrons per cm³ of a net doping of 10¹⁷ have this σ/τ, in the same unit:

```
    0.001510     0.000000    -0.000053
    0.000000     0.000004     0.000000
   -0.000053     0.000000     0.001038
```

Dividing by ne²/mₑ = 0.2818, also in that unit, gives 1/m in 1/mₑ:

```
    0.00536     0.00000    -0.00019
    0.00000     0.00001     0.00000
   -0.00019     0.00000     0.00368
```

Its principal masses are over 30 along [−1 0 0], over 30 along [0 −1 0] and over 30 along [0 0 −1]. The conductivity mass of grains side by side is their harmonic mean, 331 mₑ, which says only that the band is flat and its carriers are localised. The Fermi level lies 0.287 eV from the edge, inside the gap, where one parabolic band of free electrons would hold 3.74×10¹⁴ per cm³. The density-of-states mass is therefore (1.00×10¹⁷/3.74×10¹⁴)^(2/3) = 41.5 mₑ.

With four different tenths of the k-points left out of the fit, though never the two at the edges, the conductivity mass is 336.7, 332.4, 331.9 and 331.0. Its largest change, 5.3 mₑ, is taken as the error from the sampling. BoltzTraP2's four fits and sums, for both carriers, took 18 s on 4 CPUs (AMD EPYC).

Hotter carriers reach further from the edge, where a band is no longer a parabola and other valleys begin:

| Carriers | T (K) | Lightest | Middle | Heaviest | Conductivity mass | Density-of-states mass |
| --- | --- | --- | --- | --- | --- | --- |
| holes | 300 | 20.5 | over 30 | over 30 | over 30 | 19.0 |
| holes | 600 | over 30 | over 30 | over 30 | over 30 | 17.2 |
| holes | 900 | over 30 | over 30 | over 30 | over 30 | 15.5 |
| electrons | 300 | over 30 | over 30 | over 30 | over 30 | over 30 |
| electrons | 600 | over 30 | over 30 | over 30 | over 30 | over 30 |
| electrons | 900 | over 30 | over 30 | over 30 | over 30 | 25.4 |

### Polarons

A carrier in a polar crystal polarises the ions round it, and drags that cloud along. The coupling comes from the gap between the electronic permittivity ε∞ and the static one ε₀, which were calculated with the infrared response:

```
    2.084     0.000    -0.005
    0.000     2.080     0.000
   -0.005     0.000     2.095
```

```
    5.677     0.000    -0.172
    0.000     6.999     0.000
   -0.172     0.000     6.666
```

For long waves along x, y and z the longitudinal modes are the zeros of ε(ω), and each contributes a part of 1/ε∞ − 1/ε₀, here divided by three for the mean over the directions. The strongest are:

| Wave along | Energy (meV) | Frequency (THz) | Part of 1/ε∞ − 1/ε₀ |
| --- | --- | --- | --- |
| z | 99.4 | 24.03 | 0.0420 |
| x | 99.2 | 23.98 | 0.0407 |
| y | 101.3 | 24.50 | 0.0291 |
| y | 86.8 | 20.99 | 0.0270 |
| y | 55.1 | 13.32 | 0.0232 |
| z | 80.3 | 19.41 | 0.0165 |
| z | 53.6 | 12.95 | 0.0125 |
| x | 76.9 | 18.60 | 0.0119 |
| z | 42.8 | 10.34 | 0.0111 |
| x | 31.6 | 7.65 | 0.0082 |
| x | 50.7 | 12.26 | 0.0056 |
| x | 79.2 | 19.14 | 0.0054 |
| x | 32.8 | 7.94 | 0.0042 |
| y | 57.7 | 13.96 | 0.0041 |
| y | 22.4 | 5.42 | 0.0033 |
| y | 11.0 | 2.66 | 0.0027 |
| y | 28.0 | 6.78 | 0.0027 |
| z | 22.9 | 5.54 | 0.0026 |
| x | 47.8 | 11.57 | 0.0025 |
| z | 60.6 | 14.65 | 0.0025 |
| x | 37.3 | 9.01 | 0.0025 |
| y | 63.2 | 15.29 | 0.0024 |
| y | 45.1 | 10.90 | 0.0023 |
| x | 94.4 | 22.83 | 0.0023 |
| x | 18.7 | 4.52 | 0.0023 |
| z | 43.8 | 10.59 | 0.0022 |
| y | 32.9 | 7.96 | 0.0021 |
| z | 60.2 | 14.55 | 0.0021 |
| z | 23.3 | 5.63 | 0.0020 |
| y | 22.0 | 5.31 | 0.0018 |

All of them add up to 0.3230. They are replaced by the one phonon that a slow carrier would absorb as often, which is 55.2 meV at 300 K.

The holes and the electrons have a mass over 30, so they are localised already, and the models of a polaron and a hydrogen-like dopant don't apply to them.

### The undoped crystal

A band holds carriers as N = 2(m kT/2πħ²)^(3/2) levels at its edge would, with m the density-of-states mass above. Heat then excites nᵢ = √(N_c N_v) exp(−E_g/2kT) of each kind. The gap is 5.273 + 5.709 = 10.982 eV, with the correction from the dielectric-dependent hybrid of r²SCAN, and is kept at its value for atoms at rest. Hybrids differ in how much exact exchange they mix in, and so in the gap. In the calculation of this polymorph's optics, HSE06 widens it by 7.038 − 5.276 = 1.762 eV. That would multiply nᵢ at 300 K by exp((5.709 − 1.762) eV/2kT), which is about 1.4×10³³, and shows how uncertain nᵢ is.

| T (K) | N_c (per cm³) | N_v (per cm³) | E_g/2kT | nᵢ (per cm³) | Fermi level above the valence top (eV) |
| --- | --- | --- | --- | --- | --- |
| 300 | 6.70×10²¹ | 2.08×10²¹ | 212.40 | 2.12×10⁻⁷¹ | 5.476 |
| 600 | 1.29×10²² | 5.04×10²¹ | 106.20 | 6.07×10⁻²⁵ | 5.467 |
| 900 | 1.67×10²² | 7.95×10²¹ | 70.80 | 2.06×10⁻⁹ | 5.462 |

### Limits

A mass's error bar is its largest change when a tenth of the k-points is left out of the fit. That covers the sampling alone, and not the functional or the model. No Boltzmann mobility is given for holes. The holes' conductivity mass is over 3 electron masses, so they would go only about an atomic spacing between collisions, and band transport doesn't describe them. No Boltzmann mobility is given for electrons. The electrons' conductivity mass is over 3 electron masses, so they would go only about an atomic spacing between collisions, and band transport doesn't describe them. Whether the crystal can be doped is a question for its defects.
